# Inelastic neutron scattering: Ho2Re3H18, polymorph S1

The nominal charges in Ho2Re3H18 are Ho +3, Re +4 and H -1.

The phonons here are calculated in the learned interatomic potential that was used for the structure search.

A neutron that creates a phonon loses that phonon's energy, so the scattering at each momentum transfer Q maps the spectrum. For one mode of angular frequency ω and eigenvector e, the strength is |Σ b·exp(−Q·U·Q/2)·(Q·e)/√m|²·(n + 1)·ħ/(2ω). Σ runs over the primitive cell's N atoms, b is the natural element's coherent scattering length in pymatgen's table, U the atom's mean square displacement, m its mass and n the mode's occupation. The dynamical matrix is taken at Q with the atoms' positions in its phases, so e already holds the phase factor through which the atoms interfere. S(Q, E) is the sum of the strengths in an energy bin, averaged over the directions of Q, and divided by N and by the bin's width. Modes under 0.1 THz are left out.

## Polymorph S1

The phonons are the learned potential's, from a supercell of 736 atoms. In each of 40 shells of Q, 0.25 1/Å thick, 100 vectors were drawn at random. The table gives S(Q, E) in thousandths of fm² per meV and atom, averaged over ranges of Q in 1/Å. Empty rows are skipped. Below the optical modes the scattering comes from few of the vectors, and is the least sure. Warming fills the low modes, but its thermal factor also weakens every one-phonon line, so the warm spectrum can lie under the cold one at high energies.

| Energy (meV) | 20 K, Q 0 to 2 | 20 K, Q 2 to 4 | 20 K, Q 4 to 6 | 20 K, Q 6 to 8 | 20 K, Q 8 to 10 | 300 K, Q 2 to 10 |
| --- | --- | --- | --- | --- | --- | --- |
| 0.0 to 2.6 | 0.2 | 4.3 | 5.9 | 16.7 | 12.6 | 75.1 |
| 2.6 to 5.2 | 0.6 | 9.3 | 17.8 | 36.4 | 54.5 | 133.3 |
| 5.2 to 7.8 | 1.8 | 16.4 | 42.0 | 78.3 | 106.0 | 189.1 |
| 7.8 to 10.4 | 2.2 | 21.7 | 46.4 | 88.5 | 116.6 | 161.7 |
| 10.4 to 13.0 | 1.9 | 15.4 | 32.9 | 67.7 | 85.6 | 100.8 |
| 13.0 to 15.6 | 1.7 | 15.9 | 31.2 | 62.3 | 82.5 | 84.2 |
| 15.6 to 18.1 | 1.4 | 12.9 | 23.1 | 46.5 | 63.0 | 57.6 |
| 18.1 to 20.7 | 0.8 | 5.5 | 10.8 | 21.0 | 30.4 | 25.0 |
| 20.7 to 23.3 | 0.6 | 3.9 | 7.3 | 13.9 | 19.5 | 15.4 |
| 41.5 to 44.1 | 0.5 | 27.2 | 45.3 | 62.1 | 46.3 | 37.0 |
| 49.3 to 51.9 | 0.4 | 17.8 | 29.0 | 39.1 | 30.4 | 24.0 |
| 51.9 to 54.4 | 0.1 | 6.6 | 9.9 | 13.9 | 11.1 | 8.5 |
| 54.4 to 57.0 | 0.5 | 22.9 | 36.1 | 47.3 | 36.7 | 26.2 |
| 57.0 to 59.6 | 0.2 | 4.2 | 5.8 | 8.5 | 7.5 | 5.2 |
| 59.6 to 62.2 | 2.1 | 35.1 | 53.5 | 74.5 | 57.2 | 44.2 |
| 62.2 to 64.8 | 1.9 | 22.7 | 40.3 | 48.6 | 38.5 | 29.4 |
| 64.8 to 67.4 | 0.0 | 0.1 | 0.8 | 0.7 | 0.4 | 0.4 |
| 70.0 to 72.6 | 0.4 | 7.2 | 12.6 | 15.7 | 14.1 | 9.5 |
| 72.6 to 75.2 | 1.2 | 18.1 | 33.3 | 41.8 | 35.9 | 25.4 |
| 75.2 to 77.8 | 1.4 | 20.3 | 38.9 | 45.2 | 43.3 | 29.3 |
| 77.8 to 80.4 | 1.1 | 10.1 | 18.6 | 21.8 | 19.2 | 13.7 |
| 80.4 to 83.0 | 1.0 | 10.8 | 18.1 | 23.3 | 19.2 | 13.7 |
| 83.0 to 85.6 | 1.9 | 13.8 | 24.7 | 31.2 | 25.6 | 17.1 |
| 85.6 to 88.1 | 1.4 | 9.8 | 19.4 | 23.2 | 18.4 | 13.0 |
| 88.1 to 90.7 | 1.7 | 11.3 | 20.6 | 25.2 | 21.4 | 14.7 |
| 90.7 to 93.3 | 3.0 | 18.7 | 37.9 | 40.0 | 37.1 | 25.0 |
| 93.3 to 95.9 | 2.7 | 14.5 | 24.6 | 32.0 | 28.3 | 17.9 |
| 95.9 to 98.5 | 1.4 | 10.0 | 19.0 | 22.0 | 20.4 | 13.5 |
| 98.5 to 101.1 | 2.3 | 14.4 | 28.3 | 32.1 | 29.9 | 19.8 |
| 101.1 to 103.7 | 2.9 | 15.9 | 32.8 | 38.1 | 32.3 | 22.2 |
| 103.7 to 106.3 | 1.9 | 6.3 | 16.3 | 19.6 | 16.7 | 11.1 |
| 106.3 to 108.9 | 0.6 | 3.1 | 6.2 | 7.9 | 6.8 | 4.4 |
| 108.9 to 111.5 | 2.7 | 13.6 | 25.3 | 29.4 | 27.3 | 17.9 |
| 111.5 to 114.1 | 4.4 | 16.1 | 34.9 | 37.4 | 34.9 | 22.2 |
| 114.1 to 116.7 | 2.6 | 9.1 | 19.7 | 20.8 | 18.0 | 11.8 |
| 116.7 to 119.3 | 0.8 | 4.1 | 8.9 | 11.5 | 10.2 | 6.7 |
| 119.3 to 121.9 | 2.1 | 12.1 | 21.8 | 28.5 | 23.6 | 16.6 |
| 121.9 to 124.4 | 3.9 | 13.7 | 29.0 | 38.2 | 33.0 | 21.1 |
| 124.4 to 127.0 | 5.0 | 17.8 | 39.2 | 41.6 | 41.6 | 22.8 |
| 132.2 to 134.8 | 0.0 | 0.3 | 0.4 | 0.7 | 0.5 | 0.4 |
| 134.8 to 137.4 | 4.1 | 19.2 | 36.5 | 47.4 | 43.7 | 28.7 |
| 137.4 to 140.0 | 1.0 | 3.7 | 7.8 | 11.0 | 9.9 | 6.4 |
| 140.0 to 142.6 | 0.5 | 2.0 | 5.0 | 6.9 | 6.7 | 4.1 |
| 142.6 to 145.2 | 0.5 | 3.0 | 5.7 | 7.5 | 6.2 | 4.6 |
| 145.2 to 147.8 | 3.2 | 13.4 | 31.1 | 38.3 | 39.4 | 24.6 |
| 147.8 to 150.4 | 0.8 | 2.7 | 6.9 | 7.5 | 7.1 | 4.9 |
| 155.6 to 158.2 | 1.8 | 7.8 | 16.7 | 22.1 | 21.7 | 13.2 |
| 158.2 to 160.7 | 1.3 | 7.6 | 16.7 | 21.1 | 21.4 | 12.9 |
| 160.7 to 163.3 | 1.4 | 7.6 | 17.7 | 20.2 | 22.0 | 13.5 |
| 178.9 to 181.5 | 0.4 | 2.6 | 4.1 | 7.4 | 7.0 | 4.3 |
| 181.5 to 184.1 | 0.2 | 1.2 | 2.5 | 4.6 | 4.4 | 2.6 |
| 184.1 to 186.7 | 0.3 | 1.0 | 3.2 | 4.4 | 4.5 | 2.7 |
| 186.7 to 189.3 | 1.2 | 8.3 | 18.3 | 23.7 | 25.4 | 14.9 |
| 189.3 to 191.9 | 1.3 | 6.7 | 14.9 | 18.2 | 19.4 | 11.4 |
| 197.0 to 199.6 | 1.1 | 6.4 | 14.5 | 18.7 | 21.4 | 12.5 |
| 235.9 to 238.5 | 0.1 | 0.5 | 0.9 | 1.7 | 1.8 | 1.0 |
| 238.5 to 241.1 | 1.3 | 9.9 | 22.0 | 30.6 | 32.8 | 17.8 |
| 241.1 to 243.7 | 0.7 | 9.3 | 17.1 | 24.6 | 27.1 | 14.6 |
| 243.7 to 246.3 | 2.0 | 14.5 | 30.4 | 41.5 | 44.8 | 25.5 |
| 246.3 to 248.9 | 2.0 | 12.0 | 26.9 | 35.8 | 35.9 | 21.4 |
| 248.9 to 251.5 | 2.1 | 10.7 | 23.8 | 34.8 | 33.5 | 19.5 |
| 251.5 to 254.1 | 3.5 | 14.3 | 34.9 | 42.9 | 46.5 | 25.3 |
| 254.1 to 256.7 | 0.2 | 0.7 | 1.8 | 1.9 | 2.2 | 1.2 |

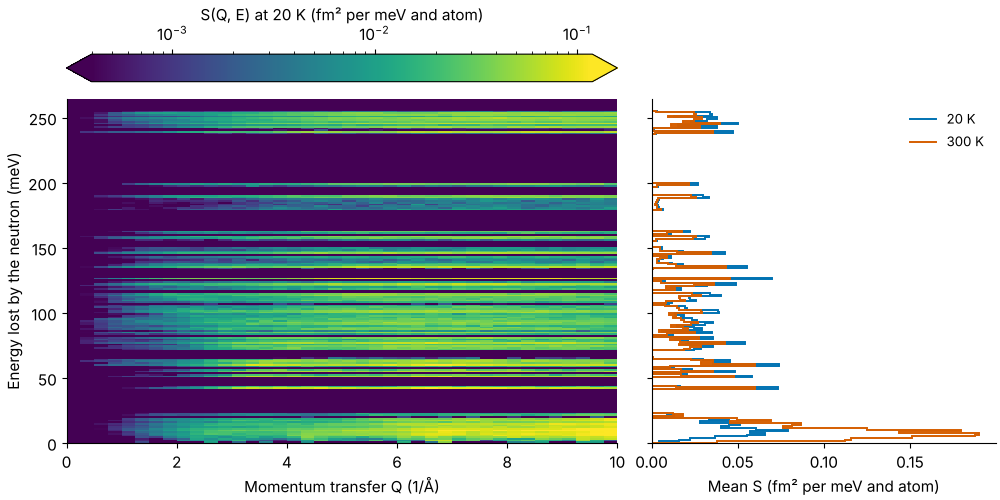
The coherent one-phonon scattering by a powder of S1 at 20 K (left, on a logarithmic scale), and its mean over Q from 2 to 10 1/Å at two temperatures (right). The speckle comes from sampling 100 vectors in each shell of Q.

These are the peaks of the mean spectrum at 20 K. A peak is a bin, 1.30 meV wide, that stands over three combined standard errors above the dip between it and any higher one. The search starts after the first bin that lies wholly above 0.1 THz, and at most the ten highest are listed.

| Energy (meV) | THz | S (fm² per meV and atom) | Standard error of S over ten batches of directions |
| --- | --- | --- | --- |
| 7.1 | 1.72 | 0.0657 | ±0.0023 |
| 9.7 | 2.35 | 0.0795 | ±0.0012 |
| 14.9 | 3.60 | 0.0511 | ±0.0008 |
| 42.1 | 10.19 | 0.0737 | ±0.0022 |
| 51.2 | 12.38 | 0.0581 | ±0.0009 |
| 60.3 | 14.58 | 0.0742 | ±0.0013 |
| 77.1 | 18.65 | 0.0540 | ±0.0008 |
| 126.4 | 30.56 | 0.0701 | ±0.0005 |
| 135.5 | 32.76 | 0.0552 | ±0.0009 |
| 245.7 | 59.40 | 0.0504 | ±0.0004 |

## Limits

As a test, six supercells were drawn from the harmonic phonons' own distribution of displacements, with zero-point motion. This is the rms force that the harmonic constants miss in them, as a share of the whole, at the first of 100, 300 and 600 K where it passes 40%. A large share need not shift an element's mean frequency much.

| T (K) | All atoms of S1 | H | Ho | Re |
| --- | --- | --- | --- | --- |
| 100 | 35% | 34% | 43% | 35% |
| 600 | 41% | 41% | 51% | 39% |

The bars cover the sampling alone. Incoherent scattering, absorption, scattering by several phonons and the modes' widths are left out, as is which Q and E an instrument can reach. In S1 41% of the rms force at 600 K isn't harmonic, so its values at that temperature and above are rough. For Ho in S1 43% of the rms force isn't harmonic at 100 K, so that element's motion is rough from there. No separate long-range electric term is added to the phonons, so the splitting of longitudinal from transverse optical modes is missing at Γ and rough near it. Ordinary hydrogen scatters mostly incoherently, so a measured spectrum would follow its own motion instead.
